# Local structure and the atoms' vibrations: CsAlSnAs2, polymorph F1

The nominal charges in CsAlSnAs2 are Cs +1, Al +3, Sn +2 and As -3.

The phonons here are calculated in the learned interatomic potential that was used for the structure search.

Total scattering and X-ray absorption fine structure see distances between atoms, blurred by vibration. Neighbours tend to move together, so the blur is less than their separate motions would give. For two atoms joined by the unit vector d, the mean square relative displacement is σ² = d·U₁·d + d·U₂·d − 2⟨(d·u₁)(d·u₂)⟩, where U is an atom's own mean square displacement and the last term is summed over all the phonons with their phases.

Polymorph F1 is an ensemble of orderings. This covers ordering F1-1 (C2/m, 20 atoms) and ordering F1-3 (P1, 40 atoms), which stand for 84% and 16% of its weight at 300 K, each for itself and for any uncalculated orderings that are assigned to it.

## Ordering F1-1

The phonons are the learned potential's, from a supercell of 1100 atoms and a mesh of 20×8×6 wave vectors. Distances are those of its static structure, with no thermal expansion.

### Near contacts

Each row is a set of contacts that symmetry makes equal, in the first shell of its two elements. Two elements are listed if their shortest distance is within 1.25 times the larger of their nearest-neighbour distances. A shell ends at the widest gap in their distances that begins within 1.35 times the shortest. σ² is in Å². The last column is the share of the two atoms' separate motion at 300 K that their moving together removes.

| Pair | Length (Å) | In the primitive cell | σ² at 20 K | σ² at 100 K | σ² at 200 K | σ² at 300 K | σ² at 450 K | σ² at 600 K | Correlation |
| --- | --- | --- | --- | --- | --- | --- | --- | --- | --- |
| Al–Al | 3.031 | 2 | 0.0044 | 0.0051 | 0.0069 | 0.0093 | 0.0131 | 0.0171 | 54% |
| Al–Al | 4.018 | 2 | 0.0050 | 0.0064 | 0.0095 | 0.0131 | 0.0189 | 0.0248 | 35% |
| Al–Al | 4.018 | 2 | 0.0050 | 0.0062 | 0.0090 | 0.0123 | 0.0177 | 0.0232 | 37% |
| Al–As | 2.459 | 2 | 0.0027 | 0.0028 | 0.0034 | 0.0043 | 0.0060 | 0.0077 | 79% |
| Al–As | 2.462 | 4 | 0.0027 | 0.0028 | 0.0034 | 0.0044 | 0.0061 | 0.0079 | 77% |
| Al–As | 2.486 | 4 | 0.0029 | 0.0030 | 0.0038 | 0.0050 | 0.0069 | 0.0090 | 76% |
| Al–As | 2.496 | 2 | 0.0029 | 0.0031 | 0.0040 | 0.0052 | 0.0073 | 0.0095 | 78% |
| Al–Sn | 2.652 | 2 | 0.0025 | 0.0027 | 0.0034 | 0.0044 | 0.0062 | 0.0080 | 80% |
| Al–Sn | 2.731 | 2 | 0.0027 | 0.0030 | 0.0040 | 0.0053 | 0.0075 | 0.0097 | 71% |
| Cs–Al | 3.988 | 2 | 0.0053 | 0.0105 | 0.0189 | 0.0277 | 0.0411 | 0.0545 | 25% |
| Cs–Al | 4.233 | 2 | 0.0042 | 0.0069 | 0.0117 | 0.0169 | 0.0249 | 0.0329 | 25% |
| Cs–Al | 4.374 | 2 | 0.0050 | 0.0089 | 0.0157 | 0.0229 | 0.0338 | 0.0449 | 23% |
| Cs–Al | 4.429 | 4 | 0.0058 | 0.0131 | 0.0241 | 0.0355 | 0.0528 | 0.0702 | 15% |
| Cs–Al | 4.615 | 4 | 0.0058 | 0.0126 | 0.0230 | 0.0338 | 0.0502 | 0.0667 | 14% |
| Sn–As | 2.640 | 2 | 0.0018 | 0.0021 | 0.0031 | 0.0043 | 0.0062 | 0.0082 | 79% |
| Sn–As | 2.662 | 4 | 0.0019 | 0.0022 | 0.0033 | 0.0046 | 0.0066 | 0.0087 | 80% |
| Sn–As | 2.666 | 4 | 0.0019 | 0.0022 | 0.0033 | 0.0046 | 0.0066 | 0.0087 | 80% |
| Sn–As | 2.668 | 2 | 0.0019 | 0.0022 | 0.0033 | 0.0047 | 0.0068 | 0.0089 | 80% |
| Cs–As | 3.432 | 2 | 0.0030 | 0.0053 | 0.0094 | 0.0137 | 0.0203 | 0.0270 | 51% |
| Cs–As | 3.458 | 4 | 0.0030 | 0.0048 | 0.0085 | 0.0124 | 0.0184 | 0.0244 | 47% |
| Cs–As | 3.571 | 4 | 0.0035 | 0.0066 | 0.0120 | 0.0177 | 0.0264 | 0.0350 | 41% |
| Cs–As | 3.616 | 2 | 0.0037 | 0.0076 | 0.0140 | 0.0206 | 0.0307 | 0.0408 | 39% |
| Cs–As | 3.755 | 4 | 0.0048 | 0.0121 | 0.0229 | 0.0341 | 0.0508 | 0.0677 | 29% |
| Cs–As | 3.854 | 4 | 0.0046 | 0.0110 | 0.0209 | 0.0310 | 0.0462 | 0.0615 | 18% |
| Cs–As | 3.906 | 4 | 0.0046 | 0.0111 | 0.0210 | 0.0311 | 0.0465 | 0.0618 | 16% |
| Cs–As | 4.059 | 4 | 0.0058 | 0.0167 | 0.0322 | 0.0480 | 0.0717 | 0.0955 | 8% |
| Cs–Sn | 4.023 | 2 | 0.0040 | 0.0098 | 0.0188 | 0.0279 | 0.0416 | 0.0554 | 24% |
| Cs–Sn | 4.142 | 4 | 0.0031 | 0.0063 | 0.0118 | 0.0174 | 0.0259 | 0.0344 | 27% |
| Cs–Cs | 4.018 | 1 | 0.0040 | 0.0096 | 0.0182 | 0.0271 | 0.0404 | 0.0538 | 18% |
| Cs–Cs | 4.018 | 2 | 0.0043 | 0.0105 | 0.0201 | 0.0299 | 0.0446 | 0.0594 | 30% |
| Cs–Cs | 4.018 | 1 | 0.0046 | 0.0117 | 0.0225 | 0.0335 | 0.0501 | 0.0668 | 37% |
| Cs–Cs | 4.394 | 2 | 0.0056 | 0.0160 | 0.0311 | 0.0464 | 0.0695 | 0.0925 | 25% |
| Cs–Cs | 4.688 | 4 | 0.0045 | 0.0117 | 0.0225 | 0.0335 | 0.0501 | 0.0667 | 13% |

Where a shell is narrow, a measurement sees its thermal σ² and the static variance of its lengths added together. By kind, and split at any gap of over 0.2 Å, these are:

| Pair | Contacts in the primitive cell | Mean length (Å) | Static variance (Å²) | Thermal σ² at 20 K (Å²) | At 300 K | Range of lengths (Å) | Range of σ² at 300 K |
| --- | --- | --- | --- | --- | --- | --- | --- |
| Al–Al from 3.03 Å | 2 | 3.031 | 0.0000 | 0.0044 | 0.0093 | 3.031 to 3.031 | 0.0093 to 0.0093 |
| Al–Al from 4.02 Å | 4 | 4.018 | 0.0000 | 0.0050 | 0.0127 | 4.018 to 4.018 | 0.0123 to 0.0131 |
| Al–As | 12 | 2.475 | 0.0002 | 0.0028 | 0.0047 | 2.459 to 2.496 | 0.0043 to 0.0052 |
| Al–Sn | 4 | 2.692 | 0.0016 | 0.0026 | 0.0049 | 2.652 to 2.731 | 0.0044 to 0.0053 |
| Cs–Al from 3.99 Å | 2 | 3.988 | 0.0000 | 0.0053 | 0.0277 | 3.988 to 3.988 | 0.0277 to 0.0277 |
| Cs–Al from 4.23 Å | 12 | 4.449 | 0.0180 | 0.0054 | 0.0297 | 4.233 to 4.615 | 0.0169 to 0.0355 |
| Sn–As | 12 | 2.661 | 0.0001 | 0.0019 | 0.0045 | 2.640 to 2.668 | 0.0043 to 0.0047 |
| Cs–As | 28 | 3.732 | 0.0436 | 0.0042 | 0.0273 | 3.432 to 4.059 | 0.0124 to 0.0480 |
| Cs–Sn | 6 | 4.102 | 0.0031 | 0.0034 | 0.0209 | 4.023 to 4.142 | 0.0174 to 0.0279 |
| Cs–Cs from 4.02 Å | 4 | 4.018 | 0.0000 | 0.0043 | 0.0301 | 4.018 to 4.018 | 0.0271 to 0.0335 |
| Cs–Cs from 4.39 Å | 2 | 4.394 | 0.0000 | 0.0056 | 0.0464 | 4.394 to 4.394 | 0.0464 to 0.0464 |
| Cs–Cs from 4.69 Å | 4 | 4.688 | 0.0000 | 0.0045 | 0.0335 | 4.688 to 4.688 | 0.0335 to 0.0335 |

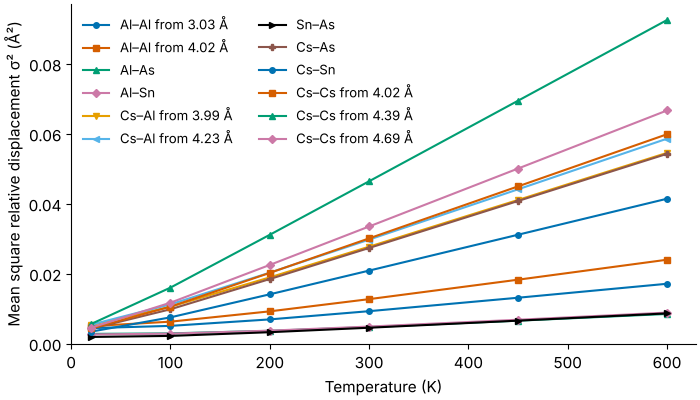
The mean σ² of each kind of near contact in ordering F1-1. A stiff bond has a small value that rises slowly.

### Pair distribution

Every pair within 13.5 Å adds a Gaussian of variance σ² at its distance. With ρᵢⱼ(r) the pairs of two elements per Å and per atom, each counted from both of its atoms, ρ the atoms per Å³ and w an element's weight, G(r) = Σ wᵢ·wⱼ·ρᵢⱼ(r)/(⟨w⟩²·r) − 4πr·ρ. Here ρ = 1/29.907. For X-rays w is taken as the atomic number, and for neutrons it is the natural element's scattering length in pymatgen's table. At 300 K, in 1/Å²:

| r (Å) | X-rays | neutrons |
| --- | --- | --- |
| 1.20 | −0.50 | −0.50 |
| 1.30 | −0.55 | −0.55 |
| 1.40 | −0.59 | −0.59 |
| 1.50 | −0.63 | −0.63 |
| 1.60 | −0.67 | −0.67 |
| 1.70 | −0.71 | −0.71 |
| 1.80 | −0.76 | −0.76 |
| 1.90 | −0.80 | −0.80 |
| 2.00 | −0.84 | −0.84 |
| 2.10 | −0.88 | −0.88 |
| 2.20 | −0.92 | −0.92 |
| 2.30 | −0.93 | −0.88 |
| 2.40 | −0.49 | 0.15 |
| 2.50 | −0.02 | 1.00 |
| 2.60 | 1.51 | 1.92 |
| 2.70 | 1.89 | 2.18 |
| 2.80 | −0.66 | −0.58 |
| 2.90 | −1.19 | −1.15 |
| 3.00 | −1.23 | −1.16 |
| 3.10 | −1.27 | −1.22 |
| 3.20 | −1.24 | −1.24 |
| 3.30 | −0.92 | −1.00 |
| 3.40 | −0.32 | −0.51 |
| 3.50 | 0.03 | −0.22 |
| 3.60 | 0.00 | −0.25 |
| 3.70 | 0.11 | −0.11 |
| 3.80 | 0.82 | 0.60 |
| 3.90 | 2.25 | 1.98 |
| 4.00 | 3.24 | 2.90 |
| 4.10 | 2.71 | 2.31 |
| 4.20 | 1.76 | 1.51 |
| 4.30 | 0.94 | 1.03 |
| 4.40 | 0.23 | 0.51 |
| 4.50 | −0.13 | 0.05 |
| 4.60 | −0.07 | −0.04 |
| 4.70 | 0.20 | 0.25 |
| 4.80 | 0.24 | 0.33 |
| 4.90 | −0.24 | −0.19 |
| 5.00 | −0.89 | −0.88 |
| 5.10 | −1.24 | −1.26 |
| 5.20 | −1.25 | −1.26 |
| 5.30 | −1.12 | −1.12 |
| 5.40 | −1.09 | −1.11 |
| 5.50 | −1.07 | −1.14 |
| 5.60 | −1.02 | −1.13 |
| 5.70 | −1.06 | −1.21 |
| 5.80 | −1.10 | −1.25 |
| 5.90 | −0.83 | −0.90 |
| 6.00 | −0.19 | −0.12 |
| 6.10 | 0.48 | 0.73 |
| 6.20 | 0.76 | 1.15 |
| 6.30 | 0.65 | 1.07 |
| 6.40 | 0.35 | 0.74 |
| 6.50 | 0.04 | 0.31 |
| 6.60 | −0.08 | −0.01 |
| 6.70 | 0.02 | −0.06 |
| 6.80 | 0.25 | 0.14 |
| 6.90 | 0.60 | 0.51 |
| 7.00 | 0.97 | 0.92 |
| 7.10 | 1.19 | 1.17 |
| 7.20 | 1.11 | 0.99 |
| 7.30 | 0.98 | 0.62 |
| 7.40 | 1.06 | 0.48 |
| 7.50 | 1.06 | 0.42 |
| 7.60 | 0.62 | 0.15 |
| 7.70 | −0.04 | −0.25 |
| 7.80 | −0.51 | −0.55 |
| 7.90 | −0.63 | −0.58 |
| 8.00 | −0.52 | −0.44 |

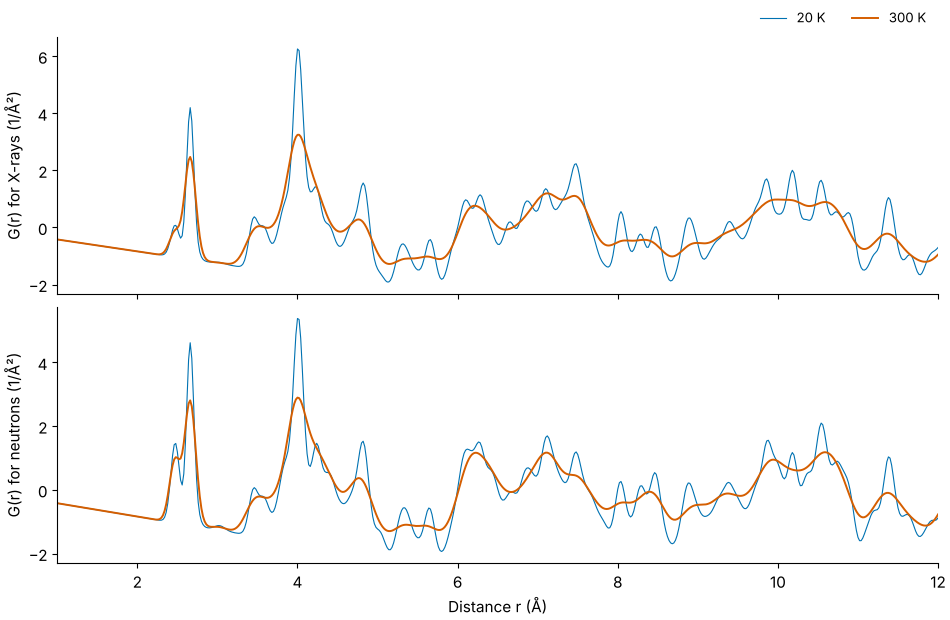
The reduced pair distribution function of ordering F1-1 at 20 and 300 K, weighted for X-rays and for neutrons. The peaks' widths come from harmonic vibration alone, with no instrument's blur.

### Kinetic energies and isotopes

An atom's kinetic energy K is half of its share of every mode's energy, and its mean force constant is its mass times its mean square angular frequency. K exceeds the classical 3kT/2 by an amount that, when hot, goes as the force constant over the mass, so among one element's sites the stiffest draws the heavy isotopes most. Modes too soft to count elsewhere are given their classical energy here. For a nominal isotope one unit heavier than the element's mean mass m, whether or not it has one, ln β = (K/kT − 3/2)/(m + 1), to first order in the mass. For the first site below at 300 K that is (45.604/25.852 − 1.5)/(26.98 + 1) = 9.44×10⁻³. Between two phases at equilibrium the difference of their 1000 ln β is the vibrational part of the fractionation, per thousand. In the heaviest elements the nucleus's size matters more.

| Element | Atoms | Nearest neighbour (Å) | K at 20 K (meV) | K at 300 K | K at 600 K | Force constant (N/m) | 1000 ln β at 300 K | At 600 K |
| --- | --- | --- | --- | --- | --- | --- | --- | --- |
| Al | 2 | 2.459 | 27.447 | 45.604 | 81.077 | 152 | 9.44 | 2.43 |
| Al | 2 | 2.486 | 25.921 | 44.862 | 80.684 | 135 | 8.41 | 2.16 |
| As | 2 | 2.666 | 14.575 | 40.824 | 78.590 | 123 | 1.04 | 0.26 |
| As | 2 | 2.462 | 15.038 | 41.104 | 78.739 | 141 | 1.19 | 0.30 |
| As | 2 | 2.486 | 13.812 | 40.821 | 78.595 | 124 | 1.04 | 0.26 |
| As | 2 | 2.459 | 14.186 | 40.817 | 78.590 | 123 | 1.04 | 0.26 |
| Sn | 2 | 2.640 | 12.035 | 40.387 | 78.372 | 154 | 0.52 | 0.13 |
| Sn | 2 | 2.662 | 11.913 | 40.299 | 78.325 | 145 | 0.49 | 0.12 |
| Cs | 1 | 3.432 | 6.906 | 39.225 | 77.780 | 47 | 0.13 | 0.03 |
| Cs | 2 | 3.571 | 5.228 | 39.015 | 77.675 | 25 | 0.07 | 0.02 |
| Cs | 1 | 3.854 | 4.902 | 38.971 | 77.653 | 20 | 0.06 | 0.01 |

## Ordering F1-3

The phonons are the learned potential's, from a supercell of 1320 atoms and a mesh of 10×8×6 wave vectors. Distances are those of its static structure, with no thermal expansion.

### Near contacts

Each row is a set of contacts that symmetry makes equal, in the first shell of its two elements. Two elements are listed if their shortest distance is within 1.25 times the larger of their nearest-neighbour distances. A shell ends at the widest gap in their distances that begins within 1.35 times the shortest. σ² is in Å². The last column is the share of the two atoms' separate motion at 300 K that their moving together removes.

| Pair | Length (Å) | In the primitive cell | σ² at 20 K | σ² at 100 K | σ² at 200 K | σ² at 300 K | σ² at 450 K | σ² at 600 K | Correlation |
| --- | --- | --- | --- | --- | --- | --- | --- | --- | --- |
| Al–Al | 3.027 | 1 | 0.0044 | 0.0051 | 0.0069 | 0.0093 | 0.0131 | 0.0171 | 54% |
| Al–Al | 3.028 | 1 | 0.0044 | 0.0051 | 0.0069 | 0.0093 | 0.0131 | 0.0171 | 54% |
| Al–Al | 3.028 | 1 | 0.0044 | 0.0051 | 0.0069 | 0.0093 | 0.0131 | 0.0171 | 54% |
| Al–Al | 3.030 | 1 | 0.0044 | 0.0051 | 0.0069 | 0.0093 | 0.0131 | 0.0171 | 54% |
| Al–Al | 3.836 | 1 | 0.0051 | 0.0066 | 0.0099 | 0.0137 | 0.0197 | 0.0259 | 37% |
| Al–Al | 3.838 | 1 | 0.0051 | 0.0066 | 0.0099 | 0.0137 | 0.0197 | 0.0259 | 37% |
| Al–Al | 3.987 | 1 | 0.0049 | 0.0062 | 0.0092 | 0.0127 | 0.0182 | 0.0239 | 36% |
| Al–Al | 4.010 | 1 | 0.0050 | 0.0062 | 0.0090 | 0.0124 | 0.0178 | 0.0233 | 37% |
| Al–Al | 4.015 | 1 | 0.0050 | 0.0062 | 0.0090 | 0.0123 | 0.0177 | 0.0232 | 38% |
| Al–Al | 4.019 | 1 | 0.0050 | 0.0062 | 0.0090 | 0.0123 | 0.0177 | 0.0232 | 38% |
| Al–Al | 4.025 | 1 | 0.0050 | 0.0062 | 0.0090 | 0.0124 | 0.0177 | 0.0233 | 37% |
| Al–Al | 4.048 | 1 | 0.0049 | 0.0063 | 0.0093 | 0.0128 | 0.0185 | 0.0243 | 35% |
| Al–As | 2.448 | 1 | 0.0026 | 0.0027 | 0.0033 | 0.0043 | 0.0059 | 0.0076 | 77% |
| Al–As | 2.451 | 1 | 0.0026 | 0.0027 | 0.0034 | 0.0043 | 0.0059 | 0.0076 | 77% |
| Al–As | 2.457 | 1 | 0.0026 | 0.0028 | 0.0034 | 0.0043 | 0.0060 | 0.0077 | 77% |
| Al–As | 2.460 | 1 | 0.0026 | 0.0028 | 0.0034 | 0.0044 | 0.0060 | 0.0078 | 77% |
| Al–As | 2.461 | 1 | 0.0027 | 0.0028 | 0.0034 | 0.0044 | 0.0060 | 0.0078 | 79% |
| Al–As | 2.466 | 1 | 0.0027 | 0.0028 | 0.0035 | 0.0045 | 0.0062 | 0.0079 | 79% |
| Al–As | 2.466 | 1 | 0.0027 | 0.0029 | 0.0036 | 0.0046 | 0.0064 | 0.0083 | 78% |
| Al–As | 2.467 | 1 | 0.0027 | 0.0028 | 0.0035 | 0.0045 | 0.0062 | 0.0080 | 79% |
| Al–As | 2.468 | 1 | 0.0027 | 0.0028 | 0.0035 | 0.0045 | 0.0061 | 0.0079 | 77% |
| Al–As | 2.470 | 1 | 0.0027 | 0.0028 | 0.0035 | 0.0045 | 0.0062 | 0.0080 | 77% |
| Al–As | 2.484 | 1 | 0.0029 | 0.0030 | 0.0038 | 0.0049 | 0.0069 | 0.0089 | 76% |
| Al–As | 2.485 | 1 | 0.0029 | 0.0030 | 0.0038 | 0.0050 | 0.0069 | 0.0089 | 76% |
| Al–As | 2.485 | 1 | 0.0029 | 0.0030 | 0.0038 | 0.0050 | 0.0069 | 0.0089 | 76% |
| Al–As | 2.485 | 1 | 0.0029 | 0.0030 | 0.0038 | 0.0050 | 0.0069 | 0.0090 | 76% |
| Al–As | 2.486 | 1 | 0.0029 | 0.0030 | 0.0038 | 0.0050 | 0.0069 | 0.0090 | 76% |
| Al–As | 2.486 | 1 | 0.0029 | 0.0030 | 0.0038 | 0.0050 | 0.0069 | 0.0090 | 76% |
| Al–As | 2.486 | 1 | 0.0029 | 0.0030 | 0.0038 | 0.0050 | 0.0069 | 0.0090 | 76% |
| Al–As | 2.487 | 1 | 0.0029 | 0.0030 | 0.0038 | 0.0050 | 0.0070 | 0.0090 | 76% |
| Al–As | 2.496 | 1 | 0.0029 | 0.0030 | 0.0038 | 0.0050 | 0.0069 | 0.0090 | 77% |
| Al–As | 2.496 | 1 | 0.0029 | 0.0031 | 0.0040 | 0.0053 | 0.0073 | 0.0095 | 78% |
| Al–As | 2.496 | 1 | 0.0029 | 0.0031 | 0.0040 | 0.0052 | 0.0073 | 0.0095 | 78% |
| Al–As | 2.497 | 1 | 0.0029 | 0.0030 | 0.0038 | 0.0050 | 0.0070 | 0.0090 | 77% |
| Al–As | 2.497 | 1 | 0.0029 | 0.0031 | 0.0040 | 0.0053 | 0.0074 | 0.0096 | 78% |
| Al–As | 2.497 | 1 | 0.0029 | 0.0031 | 0.0040 | 0.0053 | 0.0073 | 0.0095 | 78% |
| Al–Sn | 2.639 | 1 | 0.0024 | 0.0026 | 0.0033 | 0.0042 | 0.0058 | 0.0076 | 81% |
| Al–Sn | 2.646 | 1 | 0.0025 | 0.0026 | 0.0033 | 0.0043 | 0.0060 | 0.0078 | 81% |
| Al–Sn | 2.655 | 1 | 0.0025 | 0.0027 | 0.0034 | 0.0045 | 0.0062 | 0.0081 | 80% |
| Al–Sn | 2.655 | 1 | 0.0025 | 0.0027 | 0.0034 | 0.0045 | 0.0062 | 0.0081 | 80% |
| Al–Sn | 2.727 | 1 | 0.0027 | 0.0030 | 0.0040 | 0.0052 | 0.0074 | 0.0096 | 71% |
| Al–Sn | 2.730 | 1 | 0.0027 | 0.0030 | 0.0040 | 0.0053 | 0.0075 | 0.0097 | 70% |
| Al–Sn | 2.731 | 1 | 0.0027 | 0.0030 | 0.0040 | 0.0053 | 0.0075 | 0.0098 | 71% |
| Al–Sn | 2.732 | 1 | 0.0027 | 0.0030 | 0.0040 | 0.0053 | 0.0075 | 0.0098 | 70% |
| Cs–Al | 3.941 | 1 | 0.0042 | 0.0069 | 0.0116 | 0.0168 | 0.0247 | 0.0327 | 31% |
| Cs–Al | 3.951 | 1 | 0.0042 | 0.0069 | 0.0117 | 0.0168 | 0.0248 | 0.0328 | 30% |
| Cs–Al | 3.976 | 1 | 0.0053 | 0.0107 | 0.0192 | 0.0280 | 0.0416 | 0.0552 | 26% |
| Cs–Al | 3.991 | 1 | 0.0054 | 0.0108 | 0.0194 | 0.0283 | 0.0420 | 0.0558 | 26% |
| Cs–Al | 4.009 | 1 | 0.0054 | 0.0109 | 0.0196 | 0.0288 | 0.0427 | 0.0567 | 24% |
| Cs–Al | 4.010 | 1 | 0.0054 | 0.0109 | 0.0196 | 0.0287 | 0.0426 | 0.0566 | 25% |
| Cs–Al | 4.172 | 1 | 0.0042 | 0.0068 | 0.0116 | 0.0167 | 0.0245 | 0.0325 | 25% |
| Cs–Al | 4.229 | 1 | 0.0042 | 0.0071 | 0.0120 | 0.0174 | 0.0256 | 0.0339 | 24% |
| Cs–Al | 4.321 | 1 | 0.0042 | 0.0071 | 0.0122 | 0.0177 | 0.0260 | 0.0344 | 22% |
| Cs–Al | 4.363 | 1 | 0.0050 | 0.0089 | 0.0155 | 0.0226 | 0.0335 | 0.0444 | 23% |
| Cs–Al | 4.364 | 1 | 0.0050 | 0.0090 | 0.0159 | 0.0232 | 0.0342 | 0.0454 | 23% |
| Cs–Al | 4.371 | 1 | 0.0050 | 0.0089 | 0.0157 | 0.0228 | 0.0337 | 0.0447 | 23% |
| Cs–Al | 4.373 | 1 | 0.0057 | 0.0126 | 0.0232 | 0.0340 | 0.0506 | 0.0672 | 17% |
| Cs–Al | 4.376 | 1 | 0.0057 | 0.0127 | 0.0233 | 0.0343 | 0.0510 | 0.0677 | 16% |
| Cs–Al | 4.419 | 1 | 0.0051 | 0.0093 | 0.0164 | 0.0239 | 0.0353 | 0.0468 | 22% |
| Cs–Al | 4.447 | 1 | 0.0058 | 0.0129 | 0.0237 | 0.0348 | 0.0518 | 0.0688 | 15% |
| Cs–Al | 4.449 | 1 | 0.0058 | 0.0131 | 0.0241 | 0.0354 | 0.0526 | 0.0700 | 15% |
| Cs–Al | 4.451 | 1 | 0.0058 | 0.0134 | 0.0248 | 0.0365 | 0.0542 | 0.0720 | 15% |
| Cs–Al | 4.518 | 1 | 0.0061 | 0.0144 | 0.0266 | 0.0393 | 0.0584 | 0.0777 | 14% |
| Cs–Al | 4.553 | 1 | 0.0060 | 0.0133 | 0.0245 | 0.0360 | 0.0536 | 0.0712 | 14% |
| Cs–Al | 4.555 | 1 | 0.0059 | 0.0132 | 0.0241 | 0.0355 | 0.0528 | 0.0702 | 14% |
| Cs–Al | 4.609 | 1 | 0.0059 | 0.0130 | 0.0238 | 0.0350 | 0.0520 | 0.0691 | 14% |
| Cs–Al | 4.610 | 1 | 0.0059 | 0.0128 | 0.0234 | 0.0344 | 0.0511 | 0.0679 | 14% |
| Cs–Al | 4.623 | 1 | 0.0058 | 0.0126 | 0.0230 | 0.0339 | 0.0503 | 0.0669 | 15% |
| Cs–Al | 4.637 | 1 | 0.0058 | 0.0124 | 0.0227 | 0.0333 | 0.0495 | 0.0658 | 15% |
| Cs–Al | 4.673 | 1 | 0.0065 | 0.0161 | 0.0300 | 0.0444 | 0.0661 | 0.0878 | 13% |
| Cs–Al | 4.682 | 1 | 0.0058 | 0.0127 | 0.0231 | 0.0340 | 0.0505 | 0.0671 | 14% |
| Cs–Al | 4.695 | 1 | 0.0058 | 0.0125 | 0.0229 | 0.0336 | 0.0500 | 0.0664 | 15% |
| Sn–As | 2.628 | 1 | 0.0018 | 0.0020 | 0.0029 | 0.0040 | 0.0057 | 0.0075 | 81% |
| Sn–As | 2.630 | 1 | 0.0018 | 0.0020 | 0.0029 | 0.0040 | 0.0058 | 0.0076 | 80% |
| Sn–As | 2.632 | 1 | 0.0018 | 0.0020 | 0.0029 | 0.0040 | 0.0058 | 0.0076 | 79% |
| Sn–As | 2.635 | 1 | 0.0018 | 0.0021 | 0.0030 | 0.0042 | 0.0061 | 0.0080 | 79% |
| Sn–As | 2.654 | 1 | 0.0019 | 0.0022 | 0.0032 | 0.0045 | 0.0065 | 0.0086 | 79% |
| Sn–As | 2.657 | 1 | 0.0019 | 0.0022 | 0.0033 | 0.0046 | 0.0066 | 0.0087 | 79% |
| Sn–As | 2.658 | 1 | 0.0019 | 0.0022 | 0.0032 | 0.0044 | 0.0064 | 0.0084 | 80% |
| Sn–As | 2.660 | 1 | 0.0019 | 0.0022 | 0.0033 | 0.0045 | 0.0066 | 0.0086 | 80% |
| Sn–As | 2.660 | 1 | 0.0019 | 0.0022 | 0.0033 | 0.0046 | 0.0066 | 0.0087 | 80% |
| Sn–As | 2.660 | 1 | 0.0019 | 0.0022 | 0.0032 | 0.0045 | 0.0065 | 0.0085 | 80% |
| Sn–As | 2.661 | 1 | 0.0019 | 0.0022 | 0.0033 | 0.0045 | 0.0066 | 0.0087 | 80% |
| Sn–As | 2.661 | 1 | 0.0019 | 0.0022 | 0.0033 | 0.0046 | 0.0066 | 0.0087 | 80% |
| Sn–As | 2.661 | 1 | 0.0019 | 0.0022 | 0.0033 | 0.0045 | 0.0066 | 0.0086 | 80% |
| Sn–As | 2.663 | 1 | 0.0019 | 0.0022 | 0.0033 | 0.0046 | 0.0067 | 0.0088 | 80% |
| Sn–As | 2.666 | 1 | 0.0019 | 0.0022 | 0.0033 | 0.0046 | 0.0067 | 0.0088 | 79% |
| Sn–As | 2.666 | 1 | 0.0019 | 0.0022 | 0.0033 | 0.0046 | 0.0067 | 0.0088 | 79% |
| Sn–As | 2.667 | 1 | 0.0019 | 0.0022 | 0.0033 | 0.0047 | 0.0067 | 0.0089 | 81% |
| Sn–As | 2.668 | 1 | 0.0019 | 0.0022 | 0.0033 | 0.0046 | 0.0066 | 0.0087 | 80% |
| Sn–As | 2.670 | 1 | 0.0019 | 0.0022 | 0.0033 | 0.0046 | 0.0067 | 0.0088 | 80% |
| Sn–As | 2.670 | 1 | 0.0019 | 0.0022 | 0.0034 | 0.0047 | 0.0068 | 0.0090 | 80% |
| Sn–As | 2.670 | 1 | 0.0019 | 0.0023 | 0.0034 | 0.0047 | 0.0068 | 0.0090 | 80% |
| Sn–As | 2.670 | 1 | 0.0019 | 0.0023 | 0.0034 | 0.0047 | 0.0068 | 0.0090 | 80% |
| Sn–As | 2.675 | 1 | 0.0020 | 0.0023 | 0.0034 | 0.0047 | 0.0069 | 0.0090 | 80% |
| Sn–As | 2.675 | 1 | 0.0020 | 0.0023 | 0.0034 | 0.0047 | 0.0069 | 0.0091 | 80% |
| Cs–As | 3.419 | 1 | 0.0030 | 0.0051 | 0.0090 | 0.0132 | 0.0196 | 0.0260 | 53% |
| Cs–As | 3.424 | 1 | 0.0030 | 0.0052 | 0.0092 | 0.0135 | 0.0200 | 0.0265 | 51% |
| Cs–As | 3.426 | 1 | 0.0028 | 0.0047 | 0.0082 | 0.0120 | 0.0178 | 0.0236 | 49% |
| Cs–As | 3.428 | 1 | 0.0030 | 0.0052 | 0.0093 | 0.0135 | 0.0201 | 0.0267 | 53% |
| Cs–As | 3.428 | 1 | 0.0029 | 0.0046 | 0.0081 | 0.0118 | 0.0175 | 0.0232 | 49% |
| Cs–As | 3.430 | 1 | 0.0030 | 0.0053 | 0.0095 | 0.0139 | 0.0207 | 0.0275 | 51% |
| Cs–As | 3.434 | 1 | 0.0029 | 0.0048 | 0.0084 | 0.0123 | 0.0182 | 0.0241 | 48% |
| Cs–As | 3.435 | 1 | 0.0029 | 0.0047 | 0.0082 | 0.0120 | 0.0177 | 0.0235 | 48% |
| Cs–As | 3.447 | 1 | 0.0029 | 0.0048 | 0.0084 | 0.0122 | 0.0181 | 0.0240 | 48% |
| Cs–As | 3.455 | 1 | 0.0029 | 0.0048 | 0.0085 | 0.0125 | 0.0185 | 0.0245 | 48% |
| Cs–As | 3.462 | 1 | 0.0030 | 0.0049 | 0.0087 | 0.0127 | 0.0188 | 0.0249 | 47% |
| Cs–As | 3.469 | 1 | 0.0030 | 0.0049 | 0.0087 | 0.0128 | 0.0189 | 0.0251 | 45% |
| Cs–As | 3.563 | 1 | 0.0035 | 0.0065 | 0.0118 | 0.0174 | 0.0258 | 0.0343 | 41% |
| Cs–As | 3.565 | 1 | 0.0035 | 0.0065 | 0.0118 | 0.0174 | 0.0259 | 0.0344 | 41% |
| Cs–As | 3.568 | 1 | 0.0035 | 0.0065 | 0.0118 | 0.0174 | 0.0259 | 0.0344 | 41% |
| Cs–As | 3.569 | 1 | 0.0035 | 0.0066 | 0.0121 | 0.0178 | 0.0265 | 0.0352 | 41% |
| Cs–As | 3.576 | 1 | 0.0035 | 0.0066 | 0.0121 | 0.0178 | 0.0265 | 0.0352 | 41% |
| Cs–As | 3.577 | 1 | 0.0036 | 0.0067 | 0.0123 | 0.0180 | 0.0268 | 0.0357 | 41% |
| Cs–As | 3.597 | 1 | 0.0036 | 0.0069 | 0.0127 | 0.0187 | 0.0278 | 0.0369 | 39% |
| Cs–As | 3.600 | 1 | 0.0036 | 0.0069 | 0.0127 | 0.0187 | 0.0278 | 0.0370 | 38% |
| Cs–As | 3.604 | 1 | 0.0036 | 0.0074 | 0.0137 | 0.0202 | 0.0300 | 0.0400 | 41% |
| Cs–As | 3.616 | 1 | 0.0037 | 0.0075 | 0.0138 | 0.0204 | 0.0304 | 0.0404 | 39% |
| Cs–As | 3.638 | 1 | 0.0038 | 0.0082 | 0.0152 | 0.0224 | 0.0334 | 0.0444 | 39% |
| Cs–As | 3.662 | 1 | 0.0039 | 0.0079 | 0.0146 | 0.0216 | 0.0322 | 0.0428 | 37% |
| Cs–As | 3.737 | 1 | 0.0048 | 0.0120 | 0.0228 | 0.0339 | 0.0506 | 0.0673 | 30% |
| Cs–As | 3.738 | 1 | 0.0048 | 0.0119 | 0.0226 | 0.0336 | 0.0502 | 0.0668 | 30% |
| Cs–As | 3.740 | 1 | 0.0046 | 0.0115 | 0.0218 | 0.0323 | 0.0482 | 0.0642 | 29% |
| Cs–As | 3.763 | 1 | 0.0048 | 0.0120 | 0.0229 | 0.0340 | 0.0508 | 0.0676 | 28% |
| Cs–As | 3.765 | 1 | 0.0047 | 0.0118 | 0.0224 | 0.0332 | 0.0496 | 0.0660 | 28% |
| Cs–As | 3.769 | 1 | 0.0049 | 0.0125 | 0.0238 | 0.0353 | 0.0527 | 0.0702 | 28% |
| Cs–As | 3.771 | 1 | 0.0049 | 0.0126 | 0.0240 | 0.0357 | 0.0533 | 0.0710 | 27% |
| Cs–As | 3.789 | 1 | 0.0048 | 0.0123 | 0.0234 | 0.0348 | 0.0519 | 0.0691 | 26% |
| Cs–As | 3.843 | 1 | 0.0047 | 0.0112 | 0.0211 | 0.0314 | 0.0468 | 0.0623 | 19% |
| Cs–As | 3.848 | 1 | 0.0046 | 0.0111 | 0.0210 | 0.0311 | 0.0464 | 0.0618 | 18% |
| Cs–As | 3.854 | 1 | 0.0047 | 0.0112 | 0.0212 | 0.0314 | 0.0469 | 0.0624 | 18% |
| Cs–As | 3.859 | 1 | 0.0047 | 0.0112 | 0.0212 | 0.0314 | 0.0469 | 0.0624 | 18% |
| Cs–As | 3.859 | 1 | 0.0045 | 0.0107 | 0.0202 | 0.0299 | 0.0446 | 0.0594 | 19% |
| Cs–As | 3.866 | 1 | 0.0045 | 0.0107 | 0.0202 | 0.0299 | 0.0447 | 0.0594 | 18% |
| Cs–As | 3.866 | 1 | 0.0047 | 0.0112 | 0.0212 | 0.0314 | 0.0469 | 0.0624 | 18% |
| Cs–As | 3.868 | 1 | 0.0047 | 0.0112 | 0.0213 | 0.0316 | 0.0471 | 0.0627 | 18% |
| Cs–As | 3.876 | 1 | 0.0047 | 0.0114 | 0.0217 | 0.0322 | 0.0481 | 0.0640 | 17% |
| Cs–As | 3.878 | 1 | 0.0047 | 0.0114 | 0.0216 | 0.0321 | 0.0479 | 0.0638 | 17% |
| Cs–As | 3.907 | 1 | 0.0046 | 0.0109 | 0.0206 | 0.0306 | 0.0457 | 0.0608 | 16% |
| Cs–As | 3.909 | 1 | 0.0047 | 0.0114 | 0.0217 | 0.0322 | 0.0481 | 0.0640 | 16% |
| Cs–As | 3.915 | 1 | 0.0047 | 0.0114 | 0.0215 | 0.0320 | 0.0477 | 0.0635 | 16% |
| Cs–As | 3.916 | 1 | 0.0047 | 0.0114 | 0.0216 | 0.0320 | 0.0478 | 0.0636 | 16% |
| Cs–As | 3.925 | 1 | 0.0046 | 0.0111 | 0.0210 | 0.0312 | 0.0466 | 0.0620 | 16% |
| Cs–As | 3.933 | 1 | 0.0047 | 0.0116 | 0.0221 | 0.0328 | 0.0489 | 0.0651 | 15% |
| Cs–As | 3.991 | 1 | 0.0056 | 0.0155 | 0.0298 | 0.0443 | 0.0663 | 0.0883 | 11% |
| Cs–As | 3.997 | 1 | 0.0056 | 0.0157 | 0.0302 | 0.0450 | 0.0672 | 0.0895 | 10% |
| Cs–As | 4.047 | 1 | 0.0057 | 0.0161 | 0.0311 | 0.0463 | 0.0692 | 0.0922 | 8% |
| Cs–As | 4.053 | 1 | 0.0058 | 0.0165 | 0.0317 | 0.0473 | 0.0707 | 0.0941 | 8% |
| Cs–As | 4.081 | 1 | 0.0060 | 0.0175 | 0.0338 | 0.0504 | 0.0753 | 0.1003 | 8% |
| Cs–As | 4.090 | 1 | 0.0060 | 0.0172 | 0.0332 | 0.0495 | 0.0740 | 0.0986 | 8% |
| Cs–As | 4.177 | 1 | 0.0063 | 0.0189 | 0.0365 | 0.0544 | 0.0814 | 0.1085 | 4% |
| Cs–As | 4.184 | 1 | 0.0062 | 0.0186 | 0.0359 | 0.0535 | 0.0801 | 0.1067 | 4% |
| Cs–Sn | 4.002 | 1 | 0.0040 | 0.0098 | 0.0187 | 0.0278 | 0.0415 | 0.0553 | 25% |
| Cs–Sn | 4.018 | 1 | 0.0040 | 0.0100 | 0.0190 | 0.0283 | 0.0422 | 0.0562 | 25% |
| Cs–Sn | 4.042 | 1 | 0.0041 | 0.0101 | 0.0192 | 0.0285 | 0.0426 | 0.0567 | 24% |
| Cs–Sn | 4.054 | 1 | 0.0041 | 0.0102 | 0.0195 | 0.0290 | 0.0433 | 0.0576 | 23% |
| Cs–Sn | 4.112 | 1 | 0.0031 | 0.0063 | 0.0118 | 0.0174 | 0.0259 | 0.0344 | 28% |
| Cs–Sn | 4.122 | 1 | 0.0031 | 0.0063 | 0.0118 | 0.0174 | 0.0259 | 0.0345 | 28% |
| Cs–Sn | 4.123 | 1 | 0.0031 | 0.0062 | 0.0114 | 0.0169 | 0.0251 | 0.0334 | 28% |
| Cs–Sn | 4.138 | 1 | 0.0031 | 0.0062 | 0.0115 | 0.0169 | 0.0252 | 0.0336 | 28% |
| Cs–Sn | 4.141 | 1 | 0.0031 | 0.0063 | 0.0118 | 0.0174 | 0.0259 | 0.0345 | 27% |
| Cs–Sn | 4.156 | 1 | 0.0031 | 0.0064 | 0.0118 | 0.0174 | 0.0260 | 0.0345 | 28% |
| Cs–Sn | 4.403 | 1 | 0.0031 | 0.0063 | 0.0117 | 0.0172 | 0.0257 | 0.0342 | 22% |
| Cs–Sn | 4.655 | 1 | 0.0047 | 0.0132 | 0.0255 | 0.0380 | 0.0568 | 0.0757 | 12% |
| Cs–Sn | 4.725 | 1 | 0.0049 | 0.0141 | 0.0272 | 0.0406 | 0.0607 | 0.0809 | 12% |
| Cs–Sn | 4.734 | 1 | 0.0057 | 0.0174 | 0.0339 | 0.0506 | 0.0757 | 0.1009 | 12% |
| Cs–Sn | 4.738 | 1 | 0.0056 | 0.0172 | 0.0334 | 0.0499 | 0.0746 | 0.0994 | 12% |
| Cs–Sn | 4.761 | 1 | 0.0053 | 0.0156 | 0.0302 | 0.0450 | 0.0674 | 0.0898 | 14% |
| Cs–Sn | 4.828 | 1 | 0.0056 | 0.0170 | 0.0331 | 0.0494 | 0.0739 | 0.0984 | 11% |
| Cs–Sn | 4.830 | 1 | 0.0055 | 0.0167 | 0.0325 | 0.0485 | 0.0726 | 0.0967 | 11% |
| Cs–Sn | 4.855 | 1 | 0.0052 | 0.0152 | 0.0295 | 0.0440 | 0.0658 | 0.0877 | 12% |
| Cs–Sn | 4.873 | 1 | 0.0054 | 0.0163 | 0.0316 | 0.0471 | 0.0705 | 0.0939 | 11% |
| Cs–Sn | 4.883 | 1 | 0.0052 | 0.0152 | 0.0296 | 0.0441 | 0.0659 | 0.0878 | 11% |
| Cs–Sn | 4.901 | 1 | 0.0053 | 0.0159 | 0.0308 | 0.0459 | 0.0687 | 0.0916 | 11% |
| Cs–Sn | 4.929 | 1 | 0.0054 | 0.0160 | 0.0311 | 0.0464 | 0.0695 | 0.0925 | 10% |
| Cs–Sn | 4.955 | 1 | 0.0053 | 0.0157 | 0.0306 | 0.0456 | 0.0682 | 0.0909 | 11% |
| Cs–Cs | 3.991 | 1 | 0.0040 | 0.0093 | 0.0177 | 0.0263 | 0.0394 | 0.0524 | 19% |
| Cs–Cs | 3.999 | 1 | 0.0046 | 0.0114 | 0.0219 | 0.0326 | 0.0487 | 0.0649 | 38% |
| Cs–Cs | 4.003 | 1 | 0.0043 | 0.0103 | 0.0196 | 0.0292 | 0.0436 | 0.0581 | 31% |
| Cs–Cs | 4.012 | 1 | 0.0043 | 0.0105 | 0.0201 | 0.0299 | 0.0446 | 0.0594 | 32% |
| Cs–Cs | 4.025 | 1 | 0.0043 | 0.0106 | 0.0204 | 0.0303 | 0.0453 | 0.0603 | 31% |
| Cs–Cs | 4.033 | 1 | 0.0043 | 0.0105 | 0.0201 | 0.0299 | 0.0447 | 0.0595 | 30% |
| Cs–Cs | 4.036 | 1 | 0.0046 | 0.0118 | 0.0227 | 0.0339 | 0.0506 | 0.0674 | 36% |
| Cs–Cs | 4.045 | 1 | 0.0040 | 0.0095 | 0.0181 | 0.0269 | 0.0402 | 0.0535 | 18% |
| Cs–Cs | 4.363 | 1 | 0.0055 | 0.0155 | 0.0300 | 0.0448 | 0.0670 | 0.0893 | 26% |
| Cs–Cs | 4.383 | 1 | 0.0056 | 0.0159 | 0.0309 | 0.0460 | 0.0689 | 0.0918 | 26% |
| Cs–Cs | 4.413 | 1 | 0.0056 | 0.0160 | 0.0310 | 0.0463 | 0.0692 | 0.0922 | 25% |
| Cs–Cs | 4.483 | 1 | 0.0057 | 0.0167 | 0.0325 | 0.0485 | 0.0726 | 0.0967 | 24% |
| Cs–Cs | 4.627 | 1 | 0.0046 | 0.0118 | 0.0227 | 0.0338 | 0.0505 | 0.0673 | 14% |
| Cs–Cs | 4.641 | 1 | 0.0045 | 0.0115 | 0.0221 | 0.0329 | 0.0492 | 0.0656 | 13% |
| Cs–Cs | 4.657 | 1 | 0.0046 | 0.0118 | 0.0227 | 0.0337 | 0.0504 | 0.0671 | 13% |
| Cs–Cs | 4.667 | 1 | 0.0046 | 0.0120 | 0.0230 | 0.0343 | 0.0513 | 0.0683 | 14% |
| Cs–Cs | 4.680 | 1 | 0.0045 | 0.0117 | 0.0224 | 0.0334 | 0.0500 | 0.0665 | 13% |
| Cs–Cs | 4.699 | 1 | 0.0045 | 0.0117 | 0.0225 | 0.0336 | 0.0502 | 0.0668 | 13% |
| Cs–Cs | 4.704 | 1 | 0.0045 | 0.0117 | 0.0226 | 0.0336 | 0.0503 | 0.0670 | 13% |
| Cs–Cs | 4.749 | 1 | 0.0045 | 0.0116 | 0.0224 | 0.0333 | 0.0498 | 0.0664 | 13% |

Where a shell is narrow, a measurement sees its thermal σ² and the static variance of its lengths added together. By kind, and split at any gap of over 0.2 Å, these are:

| Pair | Contacts in the primitive cell | Mean length (Å) | Static variance (Å²) | Thermal σ² at 20 K (Å²) | At 300 K | Range of lengths (Å) | Range of σ² at 300 K |
| --- | --- | --- | --- | --- | --- | --- | --- |
| Al–Al from 3.03 Å | 4 | 3.028 | 0.0000 | 0.0044 | 0.0093 | 3.027 to 3.030 | 0.0093 to 0.0093 |
| Al–Al from 3.84 Å | 8 | 3.972 | 0.0063 | 0.0050 | 0.0128 | 3.836 to 4.048 | 0.0123 to 0.0137 |
| Al–As | 24 | 2.478 | 0.0002 | 0.0028 | 0.0048 | 2.448 to 2.497 | 0.0043 to 0.0053 |
| Al–Sn | 8 | 2.689 | 0.0017 | 0.0026 | 0.0048 | 2.639 to 2.732 | 0.0042 to 0.0053 |
| Cs–Al | 28 | 4.370 | 0.0584 | 0.0054 | 0.0295 | 3.941 to 4.695 | 0.0167 to 0.0444 |
| Sn–As | 24 | 2.659 | 0.0002 | 0.0019 | 0.0045 | 2.628 to 2.675 | 0.0040 to 0.0047 |
| Cs–As | 56 | 3.736 | 0.0474 | 0.0043 | 0.0276 | 3.419 to 4.184 | 0.0118 to 0.0544 |
| Cs–Sn from 4.00 Å | 10 | 4.091 | 0.0028 | 0.0035 | 0.0217 | 4.002 to 4.156 | 0.0169 to 0.0290 |
| Cs–Sn from 4.40 Å | 1 | 4.403 | 0.0000 | 0.0031 | 0.0172 | 4.403 to 4.403 | 0.0172 to 0.0172 |
| Cs–Sn from 4.66 Å | 13 | 4.821 | 0.0076 | 0.0053 | 0.0458 | 4.655 to 4.955 | 0.0380 to 0.0506 |
| Cs–Cs from 3.99 Å | 8 | 4.018 | 0.0003 | 0.0043 | 0.0299 | 3.991 to 4.045 | 0.0263 to 0.0339 |
| Cs–Cs from 4.36 Å | 12 | 4.589 | 0.0175 | 0.0049 | 0.0379 | 4.363 to 4.749 | 0.0329 to 0.0485 |

### Pair distribution

Every pair within 13.5 Å adds a Gaussian of variance σ² at its distance. With ρᵢⱼ(r) the pairs of two elements per Å and per atom, each counted from both of its atoms, ρ the atoms per Å³ and w an element's weight, G(r) = Σ wᵢ·wⱼ·ρᵢⱼ(r)/(⟨w⟩²·r) − 4πr·ρ. Here ρ = 1/29.950. For X-rays w is taken as the atomic number, and for neutrons it is the natural element's scattering length in pymatgen's table. At 300 K, in 1/Å²:

| r (Å) | X-rays | neutrons |
| --- | --- | --- |
| 1.20 | −0.50 | −0.50 |
| 1.30 | −0.55 | −0.55 |
| 1.40 | −0.59 | −0.59 |
| 1.50 | −0.63 | −0.63 |
| 1.60 | −0.67 | −0.67 |
| 1.70 | −0.71 | −0.71 |
| 1.80 | −0.76 | −0.76 |
| 1.90 | −0.80 | −0.80 |
| 2.00 | −0.84 | −0.84 |
| 2.10 | −0.88 | −0.88 |
| 2.20 | −0.92 | −0.92 |
| 2.30 | −0.93 | −0.88 |
| 2.40 | −0.51 | 0.10 |
| 2.50 | 0.01 | 1.04 |
| 2.60 | 1.58 | 2.02 |
| 2.70 | 1.83 | 2.12 |
| 2.80 | −0.67 | −0.59 |
| 2.90 | −1.18 | −1.15 |
| 3.00 | −1.22 | −1.16 |
| 3.10 | −1.26 | −1.21 |
| 3.20 | −1.22 | −1.23 |
| 3.30 | −0.88 | −0.96 |
| 3.40 | −0.31 | −0.49 |
| 3.50 | −0.02 | −0.26 |
| 3.60 | −0.02 | −0.28 |
| 3.70 | 0.25 | −0.05 |
| 3.80 | 1.11 | 0.76 |
| 3.90 | 2.35 | 2.04 |
| 4.00 | 2.91 | 2.67 |
| 4.10 | 2.27 | 2.08 |
| 4.20 | 1.42 | 1.37 |
| 4.30 | 0.79 | 0.93 |
| 4.40 | 0.31 | 0.54 |
| 4.50 | 0.08 | 0.20 |
| 4.60 | 0.19 | 0.15 |
| 4.70 | 0.44 | 0.41 |
| 4.80 | 0.33 | 0.36 |
| 4.90 | −0.27 | −0.24 |
| 5.00 | −0.92 | −0.91 |
| 5.10 | −1.25 | −1.25 |
| 5.20 | −1.25 | −1.25 |
| 5.30 | −1.16 | −1.15 |
| 5.40 | −1.14 | −1.15 |
| 5.50 | −1.12 | −1.16 |
| 5.60 | −1.07 | −1.14 |
| 5.70 | −1.11 | −1.23 |
| 5.80 | −1.11 | −1.25 |
| 5.90 | −0.79 | −0.90 |
| 6.00 | −0.14 | −0.12 |
| 6.10 | 0.52 | 0.74 |
| 6.20 | 0.83 | 1.20 |
| 6.30 | 0.71 | 1.09 |
| 6.40 | 0.39 | 0.73 |
| 6.50 | 0.10 | 0.34 |
| 6.60 | −0.02 | 0.02 |
| 6.70 | 0.08 | −0.02 |
| 6.80 | 0.36 | 0.26 |
| 6.90 | 0.64 | 0.64 |
| 7.00 | 0.80 | 0.89 |
| 7.10 | 0.87 | 0.93 |
| 7.20 | 0.82 | 0.72 |
| 7.30 | 0.76 | 0.44 |
| 7.40 | 0.87 | 0.39 |
| 7.50 | 0.95 | 0.42 |
| 7.60 | 0.70 | 0.23 |
| 7.70 | 0.20 | −0.11 |
| 7.80 | −0.23 | −0.39 |
| 7.90 | −0.40 | −0.46 |
| 8.00 | −0.38 | −0.37 |

### Kinetic energies and isotopes

An atom's kinetic energy K is half of its share of every mode's energy, and its mean force constant is its mass times its mean square angular frequency. K exceeds the classical 3kT/2 by an amount that, when hot, goes as the force constant over the mass, so among one element's sites the stiffest draws the heavy isotopes most. Modes too soft to count elsewhere are given their classical energy here. For a nominal isotope one unit heavier than the element's mean mass m, whether or not it has one, ln β = (K/kT − 3/2)/(m + 1), to first order in the mass. For the first site below at 300 K that is (45.612/25.852 − 1.5)/(26.98 + 1) = 9.45×10⁻³. Between two phases at equilibrium the difference of their 1000 ln β is the vibrational part of the fractionation, per thousand. In the heaviest elements the nucleus's size matters more.

| Element | Atoms | Nearest neighbour (Å) | K at 20 K (meV) | K at 300 K | K at 600 K | Force constant (N/m) | 1000 ln β at 300 K | At 600 K |
| --- | --- | --- | --- | --- | --- | --- | --- | --- |
| Al | 1 | 2.448 | 27.449 | 45.612 | 81.082 | 152 | 9.45 | 2.44 |
| Al | 1 | 2.466 | 26.909 | 45.343 | 80.938 | 146 | 9.07 | 2.34 |
| Al | 1 | 2.486 | 25.890 | 44.849 | 80.677 | 135 | 8.39 | 2.16 |
| Al | 1 | 2.486 | 25.877 | 44.843 | 80.675 | 135 | 8.38 | 2.16 |
| Al | 1 | 2.451 | 27.386 | 45.580 | 81.064 | 152 | 9.40 | 2.43 |
| Al | 1 | 2.484 | 25.941 | 44.872 | 80.690 | 135 | 8.42 | 2.17 |
| Al | 1 | 2.485 | 25.964 | 44.883 | 80.695 | 136 | 8.44 | 2.17 |
| Al | 1 | 2.461 | 27.467 | 45.613 | 81.082 | 152 | 9.45 | 2.44 |
| As | 1 | 2.668 | 14.528 | 40.812 | 78.584 | 123 | 1.04 | 0.26 |
| As | 1 | 2.448 | 14.926 | 41.157 | 78.770 | 145 | 1.21 | 0.31 |
| As | 1 | 2.485 | 13.799 | 40.818 | 78.594 | 124 | 1.04 | 0.26 |
| As | 1 | 2.628 | 14.249 | 40.758 | 78.556 | 119 | 1.01 | 0.25 |
| As | 1 | 2.468 | 15.211 | 41.075 | 78.722 | 139 | 1.17 | 0.30 |
| As | 1 | 2.466 | 14.177 | 40.811 | 78.586 | 123 | 1.04 | 0.26 |
| As | 1 | 2.485 | 13.749 | 40.806 | 78.588 | 123 | 1.03 | 0.26 |
| As | 1 | 2.497 | 14.423 | 40.848 | 78.604 | 125 | 1.05 | 0.27 |
| As | 1 | 2.658 | 14.642 | 40.844 | 78.600 | 124 | 1.05 | 0.27 |
| As | 1 | 2.457 | 15.161 | 41.143 | 78.759 | 144 | 1.20 | 0.31 |
| As | 1 | 2.485 | 13.814 | 40.821 | 78.595 | 124 | 1.04 | 0.26 |
| As | 1 | 2.461 | 14.034 | 40.776 | 78.569 | 121 | 1.02 | 0.26 |
| As | 1 | 2.470 | 15.214 | 41.074 | 78.721 | 139 | 1.17 | 0.30 |
| As | 1 | 2.467 | 14.172 | 40.808 | 78.585 | 123 | 1.03 | 0.26 |
| As | 1 | 2.484 | 13.766 | 40.812 | 78.591 | 124 | 1.04 | 0.26 |
| As | 1 | 2.496 | 14.393 | 40.839 | 78.600 | 125 | 1.05 | 0.27 |
| Sn | 1 | 2.655 | 12.007 | 40.376 | 78.366 | 153 | 0.52 | 0.13 |
| Sn | 1 | 2.660 | 11.866 | 40.286 | 78.319 | 144 | 0.49 | 0.12 |
| Sn | 1 | 2.661 | 11.905 | 40.297 | 78.325 | 145 | 0.49 | 0.12 |
| Sn | 1 | 2.628 | 12.378 | 40.487 | 78.423 | 164 | 0.55 | 0.14 |
| Sn | 1 | 2.635 | 12.049 | 40.395 | 78.376 | 155 | 0.52 | 0.13 |
| Sn | 1 | 2.654 | 12.028 | 40.381 | 78.369 | 154 | 0.52 | 0.13 |
| Sn | 1 | 2.663 | 11.853 | 40.283 | 78.318 | 144 | 0.49 | 0.12 |
| Sn | 1 | 2.660 | 11.947 | 40.308 | 78.330 | 146 | 0.49 | 0.13 |
| Cs | 1 | 3.419 | 6.907 | 39.226 | 77.780 | 47 | 0.13 | 0.03 |
| Cs | 1 | 3.568 | 5.220 | 39.015 | 77.675 | 25 | 0.07 | 0.02 |
| Cs | 1 | 3.563 | 5.278 | 39.021 | 77.678 | 26 | 0.07 | 0.02 |
| Cs | 1 | 3.848 | 4.894 | 38.970 | 77.652 | 20 | 0.06 | 0.01 |
| Cs | 1 | 3.426 | 6.981 | 39.236 | 77.786 | 49 | 0.13 | 0.03 |
| Cs | 1 | 3.576 | 5.194 | 39.012 | 77.673 | 25 | 0.07 | 0.02 |
| Cs | 1 | 3.597 | 5.184 | 39.008 | 77.671 | 24 | 0.07 | 0.02 |
| Cs | 1 | 3.843 | 4.876 | 38.969 | 77.651 | 20 | 0.06 | 0.01 |

## Limits

As a test, six supercells were drawn from the harmonic phonons' own distribution of displacements, with zero-point motion. This is the rms force that the harmonic constants miss in them, as a share of the whole, at the first of 100, 300 and 600 K where it passes 40%. The test's supercell is smaller than the phonons', and has harmonic constants of its own. A large share need not shift an element's mean frequency much.

| T (K) | All atoms of ordering F1-1 | Al | As | Sn | Cs |
| --- | --- | --- | --- | --- | --- |
| 600 | 28% | 26% | 28% | 25% | 41% |

The motion is harmonic, so the peaks are symmetric. These values have no error bar of their own. For Cs in ordering F1-1 41% of the rms force isn't harmonic at 600 K, so that element's motion is rough from there. No separate long-range electric term is added to the phonons, so the splitting of longitudinal from transverse optical modes is missing at Γ and rough near it.
